# Bound pairs of defects: Rb3Li2Tl2Ag2Sb9O27, polymorph F1

The nominal charges in Rb3Li2Tl2Ag2Sb9O27 are Rb +1, Li +1, Tl +1, Ag +1, Sb +5 and O -2.

Defects of opposite charge attract, and two antisites that undo each other can sit side by side. So the cheapest neutral exchanges or pairs of vacancies were put in one cell and relaxed, the first on its chosen site and the second on the nearest site of its kind. A vacancy near its own interstitial wasn't tried. Such a pair may heal, but where it doesn't it can be much cheaper than the two apart. Such a cell is neutral, but its dipole still meets its images. That is taken away as for two point charges, of the size that the two have when apart, in the static permittivity, and half of it joins the error bar, taken at their nominal charges if those are larger.

The supercell of 90 atoms, the settings of VASP's r²SCAN+rVV10, the formation energy and the crystal's chemical potentials are those of the native point defects. There the perfect cell's energy was −1295.5988 eV, and HSE06's band edges gave E_v = 2.689 eV and a gap of 2.68 eV.

## The Rb-on-Tl antisite with the Tl-on-Rb antisite

The two sites are 3.63 Å apart in the perfect crystal. VASP printed this energy after each step of the relaxation, in eV, and then these last iterations.

```
   1 F= -.12952704E+04 E0= -.12952704E+04  d E =-.402251E-14
   1 F= -.12951616E+04 E0= -.12951616E+04  d E =-.129516E+04
   2 F= -.12954463E+04 E0= -.12954463E+04  d E =-.129545E+04
   3 F= -.12954570E+04 E0= -.12954570E+04  d E =-.129546E+04
   4 F= -.12955134E+04 E0= -.12955134E+04  d E =-.129551E+04
   5 F= -.12955158E+04 E0= -.12955158E+04  d E =-.129552E+04
   6 F= -.12955288E+04 E0= -.12955288E+04  d E =-.129553E+04
   7 F= -.12955268E+04 E0= -.12955268E+04  d E =-.129553E+04
   8 F= -.12955331E+04 E0= -.12955331E+04  d E =-.129553E+04
   9 F= -.12955318E+04 E0= -.12955318E+04  d E =-.129553E+04
  10 F= -.12955341E+04 E0= -.12955341E+04  d E =-.129553E+04
  11 F= -.12955338E+04 E0= -.12955338E+04  d E =-.129553E+04
  12 F= -.12955345E+04 E0= -.12955345E+04  d E =-.129553E+04
   1 F= -.12955340E+04 E0= -.12955340E+04  d E =-.369579E-14

       N       E                     dE             d eps       ncg     rms          rms(c)
...
DAV:   2    -0.129556216616E+04    0.37522E-01   -0.22703E-01   608   0.112E+00    0.893E-01
DAV:   3    -0.129553547779E+04    0.26688E-01   -0.44125E-02   648   0.781E-01    0.386E-01
DAV:   4    -0.129553456389E+04    0.91391E-03   -0.47640E-02   648   0.572E-01    0.240E-01
DAV:   5    -0.129553416608E+04    0.39781E-03   -0.80476E-03   704   0.244E-01    0.144E-01
DAV:   6    -0.129553408588E+04    0.80195E-04   -0.21932E-03   600   0.114E-01    0.708E-02
DAV:   7    -0.129553401360E+04    0.72282E-04   -0.20771E-04   328   0.449E-02
   1 F= -.12955340E+04 E0= -.12955340E+04  d E =-.369579E-14

  free  energy   TOTEN  =     -1295.53401360 eV
  energy  without entropy=    -1295.53401360  energy(sigma->0) =    -1295.53401360
```

With the other k-point the same atoms gave this.

```
   1 F= -.12955249E+04 E0= -.12955249E+04  d E =-.426521E-33
```

Among the native defects, the two relaxed states gave these values.

| State | E_defect − E_perfect (eV) | Far atoms' constant (V) | E_corr (eV) | E_f against the pure elements, at E_F = 0 (eV) |
|---|---|---|---|---|
| Rb-on-Tl antisite at 0 | 37.158 | 0.000 | 0.000 | −2.02 |
| Tl-on-Rb antisite at 0 | −37.181 | 0.000 | 0.000 | 2.00 |

The pair's cell lies −1295.5340 − (−1295.5988) = 0.065 eV from the perfect one, and its largest force ended at 0.058 eV/Å. The relaxation and the second sampling of k took 18 min of wall time on 16 CPU cores. Far apart the two are cheapest at charges 0 and 0, where they cost (37.158) + (0.000) + (−37.181) + (0.000) = −0.023 eV, counting each one's difference and its correction. Their binding energy is −0.023 − (0.065) = −0.09 ± 0.02 eV, where a positive value means that they attract. The error bar covers the k-points, the corrections and the three relaxations, and leaves out strain between images and the functional. An exchange adds and removes nothing, so the pair costs 0.06 eV under any conditions.

## The Li-on-Tl antisite with the Tl-on-Li antisite

The two sites are 4.99 Å apart in the perfect crystal. VASP printed this energy after each step of the relaxation, in eV, and then these last iterations.

```
   1 F= -.12859125E+04 E0= -.12859125E+04  d E =-.456213E-27
   1 F= -.12905839E+04 E0= -.12905839E+04  d E =-.129058E+04
   2 F= -.12927920E+04 E0= -.12927920E+04  d E =-.129279E+04
   3 F= -.12940480E+04 E0= -.12940480E+04  d E =-.129405E+04
   4 F= -.12945557E+04 E0= -.12945557E+04  d E =-.129456E+04
   5 F= -.12949728E+04 E0= -.12949728E+04  d E =-.129497E+04
   6 F= -.12951726E+04 E0= -.12951726E+04  d E =-.129517E+04
   7 F= -.12952337E+04 E0= -.12952337E+04  d E =-.129523E+04
   8 F= -.12952548E+04 E0= -.12952548E+04  d E =-.129525E+04
   9 F= -.12952974E+04 E0= -.12952974E+04  d E =-.129530E+04
  10 F= -.12953013E+04 E0= -.12953013E+04  d E =-.129530E+04
  11 F= -.12953149E+04 E0= -.12953149E+04  d E =-.129531E+04
  12 F= -.12953126E+04 E0= -.12953126E+04  d E =-.129531E+04
  13 F= -.12953197E+04 E0= -.12953197E+04  d E =-.129532E+04
  14 F= -.12953189E+04 E0= -.12953189E+04  d E =-.129532E+04
  15 F= -.12953208E+04 E0= -.12953208E+04  d E =-.129532E+04
   1 F= -.12953201E+04 E0= -.12953201E+04  d E =-.600643E-20

       N       E                     dE             d eps       ncg     rms          rms(c)
...
DAV:   2    -0.129537710795E+04    0.76808E-01   -0.43201E-01   592   0.162E+00    0.121E+00
DAV:   3    -0.129532215057E+04    0.54957E-01   -0.10570E-01   656   0.112E+00    0.456E-01
DAV:   4    -0.129532181643E+04    0.33413E-03   -0.85659E-02   632   0.671E-01    0.362E-01
DAV:   5    -0.129532036169E+04    0.14547E-02   -0.13219E-02   728   0.320E-01    0.183E-01
DAV:   6    -0.129532026413E+04    0.97560E-04   -0.36489E-03   608   0.148E-01    0.972E-02
DAV:   7    -0.129532012835E+04    0.13578E-03   -0.33797E-04   360   0.590E-02
   1 F= -.12953201E+04 E0= -.12953201E+04  d E =-.600643E-20

  free  energy   TOTEN  =     -1295.32012835 eV
  energy  without entropy=    -1295.32012835  energy(sigma->0) =    -1295.32012835
```

With the other k-point the same atoms gave this.

```
   1 F= -.12953225E+04 E0= -.12953225E+04  d E =-.759524E-34
```

Among the native defects, the two relaxed states gave these values.

| State | E_defect − E_perfect (eV) | Far atoms' constant (V) | E_corr (eV) | E_f against the pure elements, at E_F = 0 (eV) |
|---|---|---|---|---|
| Li-on-Tl antisite at 0 | 48.726 | 0.000 | 0.000 | −1.77 |
| Tl-on-Li antisite at 0 | −48.509 | 0.000 | 0.000 | 1.99 |

The pair's cell lies −1295.3201 − (−1295.5988) = 0.279 eV from the perfect one, and its largest force ended at 0.082 eV/Å. The relaxation and the second sampling of k took 14 min of wall time on 16 CPU cores. Far apart the two are cheapest at charges 0 and 0, where they cost (48.726) + (0.000) + (−48.509) + (0.000) = 0.217 eV, counting each one's difference and its correction. Their binding energy is 0.217 − (0.279) = −0.06 ± 0.01 eV, where a positive value means that they attract. The error bar covers the k-points, the corrections and the three relaxations, and leaves out strain between images and the functional. An exchange adds and removes nothing, so the pair costs 0.28 eV under any conditions.

## The Ag-on-Tl antisite with the Tl-on-Ag antisite

The two sites are 2.91 Å apart in the perfect crystal. VASP printed this energy after each step of the relaxation, in eV, and then these last iterations.

```
   1 F= -.12946558E+04 E0= -.12946558E+04  d E =-.115018E-28
   1 F= -.12948448E+04 E0= -.12948448E+04  d E =-.129484E+04
   2 F= -.12949909E+04 E0= -.12949909E+04  d E =-.129499E+04
   3 F= -.12950549E+04 E0= -.12950549E+04  d E =-.129505E+04
   4 F= -.12951002E+04 E0= -.12951002E+04  d E =-.129510E+04
   5 F= -.12951229E+04 E0= -.12951229E+04  d E =-.129512E+04
   6 F= -.12951375E+04 E0= -.12951375E+04  d E =-.129514E+04
   7 F= -.12951432E+04 E0= -.12951432E+04  d E =-.129514E+04
   8 F= -.12951490E+04 E0= -.12951490E+04  d E =-.129515E+04
   9 F= -.12951492E+04 E0= -.12951492E+04  d E =-.129515E+04
  10 F= -.12951522E+04 E0= -.12951522E+04  d E =-.129515E+04
  11 F= -.12951522E+04 E0= -.12951522E+04  d E =-.129515E+04
  12 F= -.12951531E+04 E0= -.12951531E+04  d E =-.129515E+04
   1 F= -.12951529E+04 E0= -.12951529E+04  d E =-.283851E-13

       N       E                     dE             d eps       ncg     rms          rms(c)
DAV:   1    -0.129519051727E+04   -0.12952E+04   -0.18005E+00   592   0.330E+00    0.942E-01
DAV:   2    -0.129516809678E+04    0.22420E-01   -0.12898E-01   604   0.874E-01    0.618E-01
DAV:   3    -0.129515399937E+04    0.14097E-01   -0.26425E-02   648   0.575E-01    0.275E-01
DAV:   4    -0.129515311724E+04    0.88213E-03   -0.24405E-02   648   0.419E-01    0.165E-01
DAV:   5    -0.129515294658E+04    0.17066E-03   -0.43240E-03   672   0.176E-01    0.103E-01
DAV:   6    -0.129515288928E+04    0.57297E-04   -0.13278E-03   584   0.941E-02
   1 F= -.12951529E+04 E0= -.12951529E+04  d E =-.283851E-13

  free  energy   TOTEN  =     -1295.15288928 eV
  energy  without entropy=    -1295.15288928  energy(sigma->0) =    -1295.15288928
```

With the other k-point the same atoms gave this.

```
   1 F= -.12951289E+04 E0= -.12951289E+04  d E =-.628749E-27
```

Among the native defects, the two relaxed states gave these values.

| State | E_defect − E_perfect (eV) | Far atoms' constant (V) | E_corr (eV) | E_f against the pure elements, at E_F = 0 (eV) |
|---|---|---|---|---|
| Ag-on-Tl antisite at 0 | 33.182 | 0.000 | 0.000 | 1.40 |
| Tl-on-Ag antisite at 0 | −32.867 | 0.000 | 0.000 | −1.09 |

The pair's cell lies −1295.1529 − (−1295.5988) = 0.446 eV from the perfect one, and its largest force ended at 0.034 eV/Å. The relaxation and the second sampling of k took 15 min of wall time on 16 CPU cores. Far apart the two are cheapest at charges 0 and 0, where they cost (33.182) + (0.000) + (−32.867) + (0.000) = 0.315 eV, counting each one's difference and its correction. Their binding energy is 0.315 − (0.446) = −0.13 ± 0.04 eV, where a positive value means that they attract. The error bar covers the k-points, the corrections and the three relaxations, and leaves out strain between images and the functional. An exchange adds and removes nothing, so the pair costs 0.45 eV under any conditions.

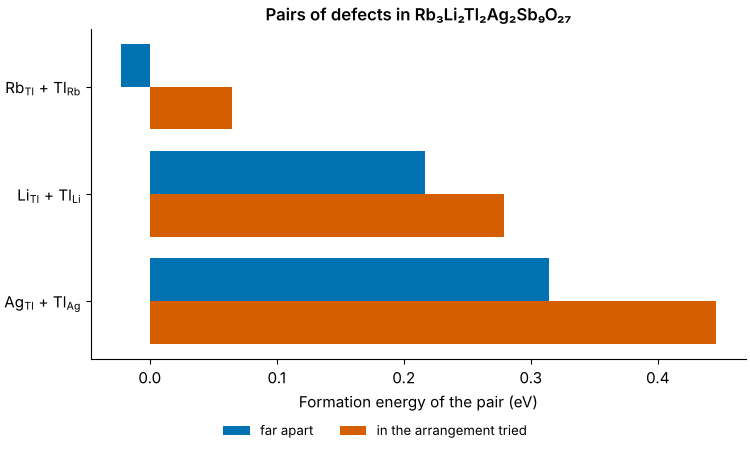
Each neutral pair's formation energy with its two defects far apart, and with the second on the nearest site of its kind to the first one's chosen site, which needn't be the closest pair in the crystal. The difference is their binding energy. A subscript is the site.

One arrangement of each pair was tried: the first defect on its chosen site, and the second on the nearest to that, which needn't be its own best. Another may bind more strongly.
